# Ion migration: Cs3MgZnNiF9, polymorph F1

The nominal charges in Cs3MgZnNiF9 are Cs +1, Mg +2, Zn +2, Ni +2 and F -1.

Barriers to a vacancy's hops by the climbing-image nudged elastic band, and its diffusion by molecular dynamics, in a learned interatomic potential that is given the cell's charge. It asks whether any ion moves easily enough to conduct. Only single vacancies are followed. Interstitials, the cost of making a vacancy, its trapping by dopants, grain boundaries and electronic conduction are left out, and the nuclei are classical. Runs with vacancies were made only for F, which needn't be the most mobile ion. One hop of F was checked in DFT.

Polymorph F1 has several orderings. Only F1-8 was run, and it stands for orderings that have 67% of the weight at 300 K. No run is long enough for the orderings to come to equilibrium, so each keeps the one that it began with unless atoms are seen to move.

## The cell

The hops below are between the numbered atoms of the cell as the potential relaxed it.

Relaxed again in the learned potential, the cell has 30 atoms, with a = 6.104, b = 8.184 and c = 10.570 Å, α = 102.4°, β = 90.0° and γ = 111.9°. Its volume is 15.884 Å³ per atom, 0.1% more than in r²SCAN+rVV10. This is the smallest cell with its shortest edges, and all directions below refer to it.

| Atom | Element | x | y | z |
| --- | --- | --- | --- | --- |
| 1 | F | 0.7536 | 0.9997 | 0.2523 |
| 2 | F | 0.5000 | 0.0000 | 0.0000 |
| 3 | F | 0.2461 | 0.9997 | 0.2523 |
| 4 | F | 0.0524 | 0.6808 | 0.3515 |
| 5 | F | 0.3380 | 0.6760 | 0.6356 |
| 6 | F | 0.6284 | 0.6808 | 0.3515 |
| 7 | F | 0.4474 | 0.3236 | 0.1497 |
| 8 | F | 0.6620 | 0.3240 | 0.3644 |
| 9 | F | 0.3716 | 0.3192 | 0.6485 |
| 10 | F | 0.2464 | 0.0003 | 0.7477 |
| 11 | F | 0.0000 | 0.0000 | 0.5000 |
| 12 | F | 0.7539 | 0.0003 | 0.7477 |
| 13 | F | 0.5526 | 0.6764 | 0.8503 |
| 14 | F | 0.9476 | 0.3192 | 0.6485 |
| 15 | F | 0.8407 | 0.6814 | 0.1397 |
| 16 | F | 0.1238 | 0.6764 | 0.8503 |
| 17 | F | 0.1593 | 0.3186 | 0.8603 |
| 18 | F | 0.8762 | 0.3236 | 0.1497 |
| 19 | Mg | 0.9330 | 0.8660 | 0.3130 |
| 20 | Mg | 0.0670 | 0.1340 | 0.6870 |
| 21 | Ni | 0.2495 | 0.4991 | 0.7495 |
| 22 | Ni | 0.7505 | 0.5009 | 0.2505 |
| 23 | Zn | 0.5658 | 0.1316 | 0.1907 |
| 24 | Zn | 0.4342 | 0.8684 | 0.8093 |
| 25 | Cs | 0.5000 | 0.0000 | 0.5000 |
| 26 | Cs | 0.6817 | 0.3634 | 0.8945 |
| 27 | Cs | 0.3183 | 0.6366 | 0.1055 |
| 28 | Cs | 0.1829 | 0.3657 | 0.3936 |
| 29 | Cs | 0.8171 | 0.6343 | 0.6064 |
| 30 | Cs | 0.0000 | 0.0000 | 0.0000 |

## Hops of an F vacancy

Taking out one F ion leaves a cell of charge +1, by the nominal charges, and that was given to the potential. The box was 2×2×2 cells, with 240 sites and a width of 11.3 Å. All energies are differences at one charge. In C2/m the cell's 18 F sites are of 7 kinds, with 114 distinct hops of up to 6.5 Å. The shortest, and any others needed to join the sites, were calculated, 21 in all. A longer hop, or a way through another element's sites, can be easier, so the barriers below are upper bounds in that respect.

For each hop both ends were relaxed, and a band of seven images between them was relaxed with its highest image climbing to the saddle, until no nudged force was over 0.03 eV/Å. Each band follows, with the moving ion's fractional coordinates. Energies are measured from the lowest point of all the bands, which is the vacancy's lowest form and can lie between two sites. A band can settle on a ridge or fail to converge, so those that failed, and those within 0.25 eV of the highest crossing, were tried twice more from other starts. The lowest is kept.

Hop 1 takes the ion from the site of atom 15 in cell [−1 0 0] to that of atom 4. At the highest image its neighbours are Ni at 1.90, Mg at 1.91, F at 2.47, F at 2.54, Cs at 2.75, F at 2.79 Å. The tries that converged had saddles at 0.291, 0.291 and 0.291 eV.

| Path (Å) | x | y | z | Energy (eV) |
| --- | --- | --- | --- | --- |
| 0.00 | -0.117 | 0.687 | 0.160 | 0.098 |
| 0.38 | -0.077 | 0.689 | 0.177 | 0.135 |
| 0.78 | -0.036 | 0.692 | 0.201 | 0.232 |
| 1.17 | 0.000 | 0.693 | 0.230 | 0.291 |
| 1.40 | 0.016 | 0.692 | 0.248 | 0.270 |
| 1.63 | 0.029 | 0.691 | 0.267 | 0.216 |
| 1.88 | 0.039 | 0.689 | 0.287 | 0.149 |
| 2.14 | 0.045 | 0.687 | 0.306 | 0.097 |
| 2.40 | 0.047 | 0.686 | 0.324 | 0.080 |

Hop 2 takes the ion from the site of atom 6 in cell [−1 0 0] to that of atom 4. At the highest image its neighbours are Ni at 1.90, Mg at 1.90, F at 2.47, F at 2.55, Cs at 2.75, F at 2.78 Å. The tries that converged had saddles at 0.311, 0.310 and 0.311 eV.

| Path (Å) | x | y | z | Energy (eV) |
| --- | --- | --- | --- | --- |
| 0.00 | -0.322 | 0.687 | 0.363 | 0.098 |
| 0.31 | -0.291 | 0.687 | 0.371 | 0.119 |
| 0.62 | -0.249 | 0.689 | 0.378 | 0.188 |
| 0.91 | -0.206 | 0.691 | 0.383 | 0.268 |
| 1.20 | -0.160 | 0.691 | 0.385 | 0.310 |
| 1.51 | -0.112 | 0.691 | 0.384 | 0.279 |
| 1.83 | -0.066 | 0.689 | 0.379 | 0.196 |
| 2.15 | -0.024 | 0.687 | 0.371 | 0.120 |
| 2.47 | 0.009 | 0.686 | 0.362 | 0.099 |

Hop 3 takes the ion from the site of atom 16 in cell [0 0 0] to that of atom 13. At the highest image its neighbours are Ni at 1.90, Zn at 1.95, F at 2.50, F at 2.56, Cs at 2.75, F at 2.80 Å. The tries that converged had saddles at 0.228, 0.227 and 0.227 eV.

| Path (Å) | x | y | z | Energy (eV) |
| --- | --- | --- | --- | --- |
| 0.00 | 0.170 | 0.683 | 0.860 | 0.001 |
| 0.42 | 0.220 | 0.686 | 0.872 | 0.048 |
| 0.84 | 0.281 | 0.689 | 0.881 | 0.163 |
| 1.25 | 0.345 | 0.690 | 0.884 | 0.227 |
| 1.51 | 0.386 | 0.689 | 0.882 | 0.199 |
| 1.77 | 0.425 | 0.688 | 0.879 | 0.131 |
| 2.03 | 0.460 | 0.686 | 0.873 | 0.060 |
| 2.27 | 0.490 | 0.684 | 0.866 | 0.013 |
| 2.52 | 0.512 | 0.683 | 0.860 | 0.001 |

Hop 4 takes the ion from the site of atom 16 in cell [0 0 0] to that of atom 5. At the highest image its neighbours are Ni at 1.90, Zn at 1.94, F at 2.50, F at 2.56, Cs at 2.74, F at 2.78 Å. The tries that converged had saddles at 0.240, 0.240 and 0.240 eV.

| Path (Å) | x | y | z | Energy (eV) |
| --- | --- | --- | --- | --- |
| 0.00 | 0.136 | 0.683 | 0.824 | 0.016 |
| 0.30 | 0.141 | 0.684 | 0.804 | 0.040 |
| 0.59 | 0.151 | 0.686 | 0.781 | 0.111 |
| 0.89 | 0.167 | 0.687 | 0.757 | 0.196 |
| 1.20 | 0.189 | 0.688 | 0.732 | 0.240 |
| 1.50 | 0.213 | 0.687 | 0.709 | 0.207 |
| 1.80 | 0.242 | 0.686 | 0.687 | 0.119 |
| 2.12 | 0.274 | 0.683 | 0.668 | 0.033 |
| 2.45 | 0.305 | 0.682 | 0.654 | 0.002 |

Hop 5 takes the ion from the site of atom 17 in cell [0 0 0] to that of atom 10. At the highest image its neighbours are Mg at 1.85, F at 2.54, F at 2.73, Cs at 2.78, Cs at 2.86, Ni at 2.88 Å. The tries that converged had saddles at 0.914, 0.914 and 0.915 eV.

| Path (Å) | x | y | z | Energy (eV) |
| --- | --- | --- | --- | --- |
| 0.00 | 0.147 | 0.302 | 0.851 | 0.522 |
| 0.45 | 0.174 | 0.275 | 0.842 | 0.592 |
| 0.89 | 0.190 | 0.231 | 0.836 | 0.813 |
| 1.32 | 0.203 | 0.185 | 0.826 | 0.914 |
| 1.75 | 0.217 | 0.140 | 0.811 | 0.824 |
| 2.16 | 0.227 | 0.097 | 0.793 | 0.597 |
| 2.57 | 0.237 | 0.058 | 0.777 | 0.329 |
| 2.95 | 0.242 | 0.025 | 0.763 | 0.129 |
| 3.34 | 0.239 | 0.003 | 0.753 | 0.081 |

Hop 6 takes the ion from the site of atom 6 in cell [0 0 0] to that of atom 1. At the highest image its neighbours are Mg at 1.85, F at 2.54, F at 2.75, Cs at 2.76, Cs at 2.85, Ni at 2.88 Å. The tries that converged had saddles at 0.924, 0.926 and 0.925 eV.

| Path (Å) | x | y | z | Energy (eV) |
| --- | --- | --- | --- | --- |
| 0.00 | 0.649 | 0.698 | 0.353 | 0.520 |
| 0.31 | 0.648 | 0.714 | 0.340 | 0.553 |
| 0.63 | 0.647 | 0.743 | 0.329 | 0.693 |
| 0.97 | 0.648 | 0.777 | 0.322 | 0.856 |
| 1.31 | 0.655 | 0.814 | 0.312 | 0.924 |
| 1.79 | 0.674 | 0.865 | 0.296 | 0.813 |
| 2.28 | 0.697 | 0.914 | 0.279 | 0.528 |
| 2.77 | 0.720 | 0.960 | 0.266 | 0.211 |
| 3.27 | 0.751 | 0.997 | 0.260 | 0.098 |

Hop 7 takes the ion from the site of atom 11 in cell [0 0 0] to that of atom 6. At the highest image its neighbours are Mg at 1.86, F at 2.54, F at 2.73, Cs at 2.77, Cs at 2.86, Ni at 2.90 Å. The tries that converged had saddles at 1.041, 1.041 and 1.041 eV.

| Path (Å) | x | y | z | Energy (eV) |
| --- | --- | --- | --- | --- |
| 0.00 | 0.989 | 0.998 | 0.497 | 0.097 |
| 0.40 | 0.960 | 0.974 | 0.492 | 0.163 |
| 0.81 | 0.919 | 0.939 | 0.479 | 0.403 |
| 1.21 | 0.871 | 0.901 | 0.463 | 0.705 |
| 1.61 | 0.820 | 0.859 | 0.445 | 0.945 |
| 2.02 | 0.770 | 0.816 | 0.424 | 1.041 |
| 2.46 | 0.726 | 0.770 | 0.399 | 0.951 |
| 2.90 | 0.686 | 0.725 | 0.371 | 0.730 |
| 3.35 | 0.645 | 0.697 | 0.346 | 0.650 |

Hop 8 takes the ion from the site of atom 13 in cell [0 −1 −1] to that of atom 2. At the highest image its neighbours are Zn at 1.87, F at 2.58, F at 2.79, Cs at 2.79, Cs at 2.85, Ni at 2.88 Å. The tries that converged had saddles at 0.768, 0.769 and 0.768 eV.

| Path (Å) | x | y | z | Energy (eV) |
| --- | --- | --- | --- | --- |
| 0.00 | 0.552 | -0.306 | -0.150 | 0.397 |
| 0.34 | 0.541 | -0.287 | -0.135 | 0.435 |
| 0.68 | 0.541 | -0.255 | -0.115 | 0.576 |
| 1.00 | 0.547 | -0.221 | -0.095 | 0.715 |
| 1.32 | 0.547 | -0.187 | -0.077 | 0.768 |
| 1.81 | 0.539 | -0.135 | -0.051 | 0.659 |
| 2.30 | 0.528 | -0.085 | -0.029 | 0.388 |
| 2.78 | 0.518 | -0.040 | -0.012 | 0.098 |
| 3.25 | 0.511 | -0.005 | -0.004 | 0.001 |

Hop 9 takes the ion from the site of atom 8 in cell [0 1 0] to that of atom 1. At the highest image its neighbours are Zn at 1.87, F at 2.59, Cs at 2.78, F at 2.79, Cs at 2.85, Ni at 2.92 Å. The tries that converged had saddles at 0.896, 0.896 and 0.896 eV.

| Path (Å) | x | y | z | Energy (eV) |
| --- | --- | --- | --- | --- |
| 0.00 | 0.648 | 1.308 | 0.355 | 0.519 |
| 0.47 | 0.678 | 1.278 | 0.345 | 0.605 |
| 0.92 | 0.693 | 1.231 | 0.339 | 0.817 |
| 1.36 | 0.708 | 1.184 | 0.329 | 0.896 |
| 1.76 | 0.721 | 1.142 | 0.315 | 0.804 |
| 2.16 | 0.733 | 1.101 | 0.299 | 0.578 |
| 2.56 | 0.742 | 1.062 | 0.283 | 0.294 |
| 2.96 | 0.749 | 1.028 | 0.269 | 0.071 |
| 3.36 | 0.746 | 1.004 | 0.258 | 0.016 |

Hop 10 takes the ion from the site of atom 7 in cell [0 1 0] to that of atom 3. At the highest image its neighbours are Zn at 1.87, F at 2.58, F at 2.77, Cs at 2.78, Cs at 2.85, Ni at 2.91 Å. The tries that converged had saddles at 0.895, 0.895 and 0.895 eV.

| Path (Å) | x | y | z | Energy (eV) |
| --- | --- | --- | --- | --- |
| 0.00 | 0.451 | 1.308 | 0.149 | 0.521 |
| 0.46 | 0.422 | 1.277 | 0.167 | 0.605 |
| 0.90 | 0.379 | 1.231 | 0.177 | 0.813 |
| 1.34 | 0.339 | 1.185 | 0.189 | 0.895 |
| 1.73 | 0.311 | 1.143 | 0.203 | 0.807 |
| 2.13 | 0.288 | 1.102 | 0.217 | 0.586 |
| 2.52 | 0.269 | 1.064 | 0.230 | 0.303 |
| 2.92 | 0.252 | 1.030 | 0.241 | 0.067 |
| 3.33 | 0.246 | 1.004 | 0.246 | 0.000 |

Hop 11 takes the ion from the site of atom 3 in cell [1 0 0] to that of atom 1. At the highest image its neighbours are Mg at 1.81, F at 2.72, Cs at 2.72, Cs at 2.79, F at 2.80, F at 3.27 Å. The tries that converged had saddles at 1.131, 1.130 and 1.130 eV.

| Path (Å) | x | y | z | Energy (eV) |
| --- | --- | --- | --- | --- |
| 0.00 | 1.248 | 1.005 | 0.259 | 0.521 |
| 0.35 | 1.220 | 1.016 | 0.262 | 0.572 |
| 0.71 | 1.180 | 1.025 | 0.264 | 0.738 |
| 1.07 | 1.132 | 1.032 | 0.266 | 0.925 |
| 1.44 | 1.078 | 1.037 | 0.266 | 1.072 |
| 1.82 | 1.019 | 1.039 | 0.265 | 1.130 |
| 2.40 | 0.927 | 1.035 | 0.266 | 0.998 |
| 2.99 | 0.838 | 1.024 | 0.263 | 0.707 |
| 3.59 | 0.759 | 1.005 | 0.258 | 0.521 |

Hop 12 takes the ion from the site of atom 11 in cell [−1 0 0] to that of atom 3. At the highest image its neighbours are Mg at 1.82, F at 2.72, Cs at 2.72, Cs at 2.79, F at 2.79, F at 3.27 Å. The tries that converged had saddles at 1.249, 1.249 and 1.248 eV.

| Path (Å) | x | y | z | Energy (eV) |
| --- | --- | --- | --- | --- |
| 0.00 | -0.006 | 1.003 | 0.499 | 0.520 |
| 0.39 | 0.014 | 1.015 | 0.484 | 0.580 |
| 0.77 | 0.039 | 1.024 | 0.461 | 0.777 |
| 1.15 | 0.068 | 1.032 | 0.435 | 1.007 |
| 1.53 | 0.100 | 1.037 | 0.407 | 1.178 |
| 1.92 | 0.132 | 1.039 | 0.377 | 1.248 |
| 2.50 | 0.174 | 1.034 | 0.331 | 1.118 |
| 3.09 | 0.212 | 1.023 | 0.287 | 0.825 |
| 3.69 | 0.241 | 1.004 | 0.251 | 0.650 |

Hop 13 takes the ion from the site of atom 8 in cell [−1 0 0] to that of atom 4. At the highest image its neighbours are Ni at 1.85, Cs at 2.67, Cs at 2.67, F at 2.68, F at 2.68, F at 3.35 Å. The tries that converged had saddles at 0.940, 0.939 and 0.939 eV.

| Path (Å) | x | y | z | Energy (eV) |
| --- | --- | --- | --- | --- |
| 0.00 | -0.337 | 0.326 | 0.363 | 0.098 |
| 0.45 | -0.290 | 0.355 | 0.373 | 0.190 |
| 0.90 | -0.233 | 0.399 | 0.386 | 0.464 |
| 1.36 | -0.169 | 0.448 | 0.395 | 0.777 |
| 1.83 | -0.104 | 0.500 | 0.396 | 0.939 |
| 2.29 | -0.051 | 0.550 | 0.389 | 0.779 |
| 2.76 | -0.008 | 0.599 | 0.377 | 0.457 |
| 3.23 | 0.022 | 0.645 | 0.364 | 0.136 |
| 3.69 | 0.048 | 0.678 | 0.350 | 0.016 |

Hop 14 takes the ion from the site of atom 18 in cell [−1 0 0] to that of atom 4. At the highest image its neighbours are Ni at 1.85, Cs at 2.67, Cs at 2.67, F at 2.68, F at 2.68, F at 3.36 Å. The tries that converged had saddles at 0.898, 0.898 and 0.898 eV.

| Path (Å) | x | y | z | Energy (eV) |
| --- | --- | --- | --- | --- |
| 0.00 | -0.125 | 0.326 | 0.151 | 0.098 |
| 0.45 | -0.085 | 0.356 | 0.168 | 0.184 |
| 0.90 | -0.035 | 0.400 | 0.189 | 0.442 |
| 1.37 | 0.009 | 0.449 | 0.217 | 0.741 |
| 1.83 | 0.043 | 0.499 | 0.249 | 0.898 |
| 2.30 | 0.059 | 0.550 | 0.280 | 0.743 |
| 2.77 | 0.063 | 0.600 | 0.308 | 0.426 |
| 3.25 | 0.057 | 0.647 | 0.330 | 0.109 |
| 3.73 | 0.048 | 0.678 | 0.350 | 0.001 |

Hop 15 takes the ion from the site of atom 18 in cell [0 0 0] to that of atom 15. At the highest image its neighbours are Ni at 1.85, Cs at 2.67, Cs at 2.68, F at 2.68, F at 2.69, F at 3.36 Å. The tries that converged had saddles at 0.870, 0.870 and 0.870 eV.

| Path (Å) | x | y | z | Energy (eV) |
| --- | --- | --- | --- | --- |
| 0.00 | 0.875 | 0.325 | 0.150 | 0.080 |
| 0.43 | 0.885 | 0.356 | 0.137 | 0.175 |
| 0.88 | 0.899 | 0.400 | 0.123 | 0.430 |
| 1.34 | 0.902 | 0.448 | 0.111 | 0.721 |
| 1.81 | 0.897 | 0.499 | 0.104 | 0.870 |
| 2.27 | 0.884 | 0.548 | 0.106 | 0.717 |
| 2.73 | 0.868 | 0.597 | 0.114 | 0.417 |
| 3.20 | 0.856 | 0.644 | 0.129 | 0.117 |
| 3.69 | 0.838 | 0.678 | 0.141 | 0.001 |

Hop 16 takes the ion from the site of atom 2 in cell [0 1 0] to that of atom 1. At the highest image its neighbours are Zn at 1.83, Cs at 2.73, Cs at 2.79, F at 2.79, F at 2.88, F at 3.24 Å. The tries that converged had saddles at 1.066, 1.066 and 1.066 eV.

| Path (Å) | x | y | z | Energy (eV) |
| --- | --- | --- | --- | --- |
| 0.00 | 0.494 | 0.994 | 0.003 | 0.522 |
| 0.44 | 0.508 | 0.979 | 0.026 | 0.616 |
| 0.88 | 0.531 | 0.969 | 0.055 | 0.819 |
| 1.32 | 0.561 | 0.962 | 0.086 | 0.990 |
| 1.75 | 0.595 | 0.959 | 0.119 | 1.066 |
| 2.22 | 0.633 | 0.962 | 0.157 | 0.979 |
| 2.70 | 0.671 | 0.969 | 0.194 | 0.754 |
| 3.16 | 0.710 | 0.979 | 0.226 | 0.499 |
| 3.62 | 0.745 | 0.995 | 0.252 | 0.396 |

Hop 17 takes the ion from the site of atom 12 in cell [0 0 0] to that of atom 10. At the highest image its neighbours are Zn at 1.83, Cs at 2.73, Cs at 2.78, F at 2.80, F at 2.87, F at 3.22 Å. The tries that converged had saddles at 1.203, 1.203 and 1.204 eV.

| Path (Å) | x | y | z | Energy (eV) |
| --- | --- | --- | --- | --- |
| 0.00 | 0.756 | 0.003 | 0.751 | 0.520 |
| 0.47 | 0.714 | 0.021 | 0.757 | 0.633 |
| 0.95 | 0.656 | 0.031 | 0.761 | 0.901 |
| 1.43 | 0.589 | 0.039 | 0.762 | 1.125 |
| 1.90 | 0.515 | 0.041 | 0.762 | 1.203 |
| 2.37 | 0.440 | 0.038 | 0.762 | 1.103 |
| 2.83 | 0.369 | 0.030 | 0.761 | 0.877 |
| 3.29 | 0.303 | 0.020 | 0.756 | 0.622 |
| 3.75 | 0.246 | 0.003 | 0.752 | 0.518 |

Hop 18 takes the ion from the site of atom 18 in cell [−1 0 0] to that of atom 7. At the highest image its neighbours are Cs at 2.68, Cs at 2.70, Cs at 2.74, F at 3.09, F at 3.32, F at 3.32 Å.

| Path (Å) | x | y | z | Energy (eV) |
| --- | --- | --- | --- | --- |
| 0.00 | -0.118 | 0.325 | 0.150 | 0.001 |
| 0.52 | -0.068 | 0.332 | 0.155 | 0.112 |
| 1.04 | 0.012 | 0.337 | 0.155 | 0.669 |
| 1.55 | 0.084 | 0.327 | 0.149 | 1.241 |
| 2.05 | 0.162 | 0.325 | 0.148 | 1.440 |
| 2.56 | 0.244 | 0.327 | 0.149 | 1.234 |
| 3.07 | 0.326 | 0.337 | 0.155 | 0.656 |
| 3.58 | 0.399 | 0.332 | 0.154 | 0.112 |
| 4.09 | 0.442 | 0.325 | 0.150 | 0.001 |

Hop 19 takes the ion from the site of atom 9 in cell [0 0 0] to that of atom 8. At the highest image its neighbours are Cs at 2.69, Cs at 2.70, Cs at 2.74, F at 3.11, F at 3.29, F at 3.30 Å.

| Path (Å) | x | y | z | Energy (eV) |
| --- | --- | --- | --- | --- |
| 0.00 | 0.374 | 0.319 | 0.645 | 0.016 |
| 0.52 | 0.393 | 0.324 | 0.622 | 0.121 |
| 1.05 | 0.435 | 0.332 | 0.586 | 0.666 |
| 1.56 | 0.476 | 0.324 | 0.547 | 1.286 |
| 2.08 | 0.517 | 0.322 | 0.507 | 1.513 |
| 2.58 | 0.557 | 0.325 | 0.467 | 1.304 |
| 3.10 | 0.595 | 0.334 | 0.427 | 0.728 |
| 3.62 | 0.632 | 0.330 | 0.388 | 0.195 |
| 4.14 | 0.658 | 0.326 | 0.368 | 0.099 |

Hop 20 takes the ion from the site of atom 17 in cell [0 0 −1] to that of atom 7. At the highest image its neighbours are Cs at 2.69, Cs at 2.70, Cs at 2.75, F at 3.09, F at 3.32, F at 3.33 Å.

| Path (Å) | x | y | z | Energy (eV) |
| --- | --- | --- | --- | --- |
| 0.00 | 0.164 | 0.319 | -0.136 | 0.001 |
| 0.51 | 0.194 | 0.326 | -0.115 | 0.107 |
| 1.02 | 0.235 | 0.336 | -0.076 | 0.617 |
| 1.54 | 0.265 | 0.328 | -0.036 | 1.243 |
| 2.07 | 0.303 | 0.325 | 0.007 | 1.473 |
| 2.59 | 0.347 | 0.328 | 0.047 | 1.263 |
| 3.10 | 0.397 | 0.339 | 0.086 | 0.688 |
| 3.62 | 0.432 | 0.333 | 0.123 | 0.182 |
| 4.14 | 0.446 | 0.325 | 0.146 | 0.081 |

Hop 21 takes the ion from the site of atom 14 in cell [0 0 0] to that of atom 9. At the highest image its neighbours are Cs at 2.70, Cs at 2.70, Cs at 2.75, F at 3.08, F at 3.29, F at 3.30 Å.

| Path (Å) | x | y | z | Energy (eV) |
| --- | --- | --- | --- | --- |
| 0.00 | 0.943 | 0.319 | 0.650 | 0.098 |
| 0.52 | 0.899 | 0.323 | 0.654 | 0.214 |
| 1.04 | 0.826 | 0.329 | 0.655 | 0.799 |
| 1.56 | 0.744 | 0.323 | 0.651 | 1.407 |
| 2.08 | 0.661 | 0.321 | 0.649 | 1.629 |
| 2.60 | 0.580 | 0.323 | 0.651 | 1.413 |
| 3.12 | 0.502 | 0.329 | 0.655 | 0.786 |
| 3.65 | 0.423 | 0.322 | 0.654 | 0.207 |
| 4.15 | 0.377 | 0.320 | 0.649 | 0.098 |

A hop's forward barrier is its saddle less its start, and its backward one the saddle less its end. The last column is the furthest that any other atom ends from where it began, which is large when the hop rearranges its surroundings.

| Hop | Length (Å) | Start (eV) | Saddle (eV) | End (eV) | Forward (eV) | Back (eV) | Steps | Others move (Å) |
| --- | --- | --- | --- | --- | --- | --- | --- | --- |
| 1 | 2.59 | 0.098 | 0.291 | 0.080 | 0.193 | 0.210 | 58 | 0.48 |
| 2 | 2.59 | 0.098 | 0.310 | 0.099 | 0.212 | 0.212 | 54 | 0.47 |
| 3 | 2.62 | 0.001 | 0.227 | 0.001 | 0.226 | 0.226 | 71 | 0.44 |
| 4 | 2.62 | 0.016 | 0.240 | 0.002 | 0.224 | 0.238 | 49 | 0.44 |
| 5 | 2.86 | 0.522 | 0.914 | 0.081 | 0.392 | 0.833 | 56 | 0.44 |
| 6 | 2.86 | 0.520 | 0.924 | 0.098 | 0.403 | 0.825 | 58 | 0.45 |
| 7 | 2.87 | 0.097 | 1.041 | 0.650 | 0.943 | 0.391 | 60 | 0.48 |
| 8 | 2.91 | 0.397 | 0.768 | 0.001 | 0.371 | 0.767 | 56 | 0.41 |
| 9 | 2.92 | 0.519 | 0.896 | 0.016 | 0.377 | 0.880 | 58 | 0.45 |
| 10 | 2.92 | 0.521 | 0.895 | 0.000 | 0.373 | 0.895 | 51 | 0.43 |
| 11 | 3.01 | 0.521 | 1.130 | 0.521 | 0.609 | 0.610 | 67 | 0.61 |
| 12 | 3.02 | 0.520 | 1.248 | 0.650 | 0.729 | 0.598 | 65 | 0.65 |
| 13 | 3.03 | 0.098 | 0.939 | 0.016 | 0.842 | 0.924 | 54 | 0.34 |
| 14 | 3.04 | 0.098 | 0.898 | 0.001 | 0.800 | 0.897 | 60 | 0.33 |
| 15 | 3.04 | 0.080 | 0.870 | 0.001 | 0.790 | 0.868 | 64 | 0.33 |
| 16 | 3.08 | 0.522 | 1.066 | 0.396 | 0.544 | 0.670 | 53 | 0.60 |
| 17 | 3.10 | 0.520 | 1.203 | 0.518 | 0.683 | 0.685 | 65 | 0.64 |
| 18 | 3.49 | 0.001 | 1.440 | 0.001 | 1.438 | 1.438 | 40 | 0.29 |
| 19 | 3.49 | 0.016 | 1.513 | 0.099 | 1.497 | 1.414 | 39 | 0.28 |
| 20 | 3.51 | 0.001 | 1.473 | 0.081 | 1.472 | 1.392 | 42 | 0.31 |
| 21 | 3.52 | 0.098 | 1.629 | 0.098 | 1.531 | 1.531 | 46 | 0.32 |

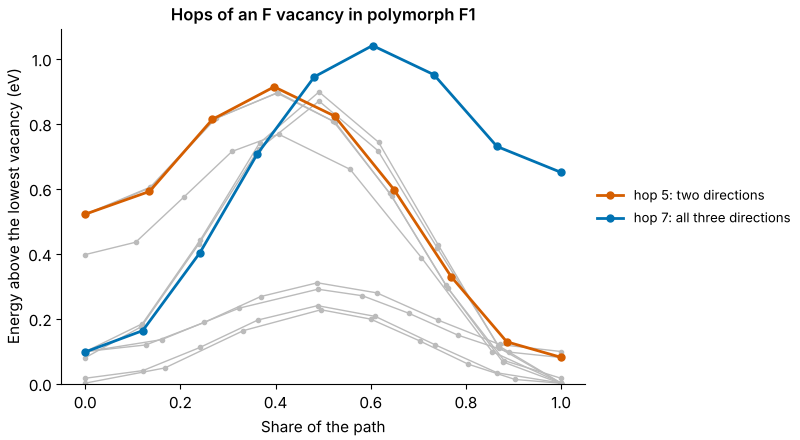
The energy along the ten lowest hops of an F vacancy in polymorph F1, and 1 more that opens a way across, with a point for each image of the band. The coloured ones are those that first open a way across the crystal.

The ends also give a vacancy's energy on each kind of site. Where the lowest and highest differ, the vacancy can relax in more than one way.

| Atoms | Lowest end (eV) | Highest end (eV) |
| --- | --- | --- |
| 7, 13, 16 and 18 | 0.000 | 0.002 |
| 5 and 8 | 0.016 | 0.016 |
| 15 and 17 | 0.080 | 0.081 |
| 4, 6, 9 and 14 | 0.097 | 0.099 |
| 2 | 0.396 | 0.397 |
| 1, 3, 10 and 12 | 0.518 | 0.522 |
| 11 | 0.650 | 0.650 |

An easy hop may only rattle a vacancy between two sites. So the hops and their copies under the symmetry were added in order of their saddles, until they joined a site to its own image in another cell. That saddle, measured from the lowest vacancy, is the barrier to crossing the crystal.

| Crosses | Barrier (eV) | Set by hop |
| --- | --- | --- |
| within the (0 0 1) planes | 0.914 | 5 |
| in all three directions | 1.041 | 7 |

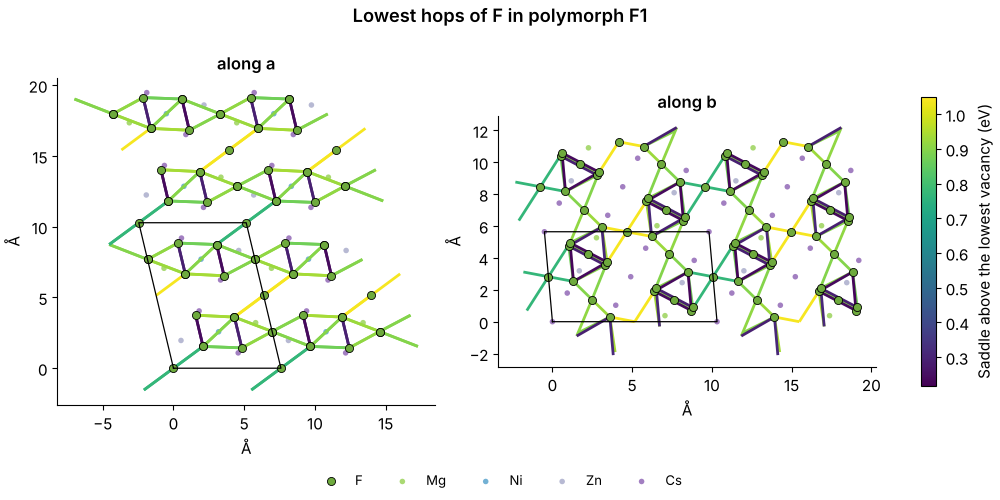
The F sites of polymorph F1 (outlined) and the hops between them whose saddles lie at most 1.04 eV above the lowest vacancy, drawn as straight lines and coloured by that height. They cross the crystal in all three directions. The black outline is the smallest cell (a, b, c = 6.10, 8.18, 10.57 Å; α, β, γ = 102°, 90°, 112°), whose axes needn't be the conventional cell's. Hops that overlap in projection may lie at different depths.

A vacancy's strain and charge reach its images, so the limiting hops were found again in 3×3×2 cells (540 sites, 16.9 Å wide). The largest of the changes in a hop's forward barrier, its backward barrier and its saddle's height above the band's lowest point is taken as the error, or 0.01 eV if it's less.

| Hop | The band's energies in the larger box (eV) | Forward and back there (eV) | In the first box (eV) |
| --- | --- | --- | --- |
| 5 | 0.000, 0.065, 0.267, 0.363, 0.301, 0.121, -0.130, -0.359, -0.433 | 0.363, 0.796 | 0.392, 0.833 |
| 7 | 0.000, 0.119, 0.457, 0.785, 0.921, 0.875, 0.737, 0.596, 0.560 | 0.921, 0.361 | 0.943, 0.391 |

An F vacancy crosses the crystal within the (0 0 1) planes over 0.91 ± 0.04 eV and in all three directions over 1.04 ± 0.03 eV. The error is the change in the limiting hop's own barrier in a larger box,
  though a way in more directions may need an earlier row's hop too, and share its error. It leaves out any change in that hop's height above the lowest vacancy, and the potential's own error.

With no vacancies put in, no diffusion of F through the framework was resolved in 40 ps at up to 1075 K.

## A check in DFT

Hop 5, which sets a crossing, was found again in 2×1×1 cells (59 atoms, 7.4 Å wide). VASP then gave the energies of its lower end and its saddle in r²SCAN+rVV10+U, at 600 eV on a 2×2×2 mesh, with the same charge and without relaxing again. It had collinear spins with a net moment of 0.0 μB in the small box and U = 2.6 eV on Ni (the U at which r²SCAN+U gives the shell the same moment as HSE06). The forces that DFT finds there show how far the geometries are from its own.

| Point | Energy (eV) | Gap (eV) | Largest force (eV/Å) | Root mean square (eV/Å) | On the ion (eV/Å) |
| --- | --- | --- | --- | --- | --- |
| Lower end | -689.4242 | 3.80 | 0.116 | 0.061 | 0.028 |
| Saddle | -688.5921 | 3.85 | 0.143 | 0.069 | 0.076 |

In the potential, that box's band has energies of 0.000, 0.036, 0.198, 0.384, 0.439, 0.310, 0.023, -0.283, -0.366 eV, so its barrier is 0.439 − (-0.366) = 0.805 eV. DFT's is -688.5921 − (-689.4242) = 0.832 eV.

For one limiting hop in a box of 59 atoms, r²SCAN+rVV10+U gives 0.83 eV at the potential's geometries, where the potential gives 0.81. This is the hop's own barrier, from its lower end, which in the first box was 0.83 eV.

## Diffusion of F with vacancies

A perfect crystal this small has no vacancies, so 4 of its 216 F ions were taken out, the first at random and the rest far from it, and the cell was given a charge of +4. That stands for a doped sample whose dopants don't trap the vacancies. Each run had the lattice of the perfect crystal at its temperature, settled for 10 ps and was followed for 120 ps. D is a sixth of the slope of the mean squared displacement, between a tenth and four tenths of the run, with an error from resampling the ions. A hop is a move of over 1.8 Å in 2 ps. A run counts if under a tenth of the other atoms ended over 2 Å from where they began, and either D is over three times its error with ten ions beyond 2 Å, or over twice its error with five beyond 6 Å.

| Time (ps) | 770 K (Å²) | 850 K (Å²) | 920 K (Å²) | 1000 K (Å²) | 1080 K (Å²) |
| --- | --- | --- | --- | --- | --- |
| 0.1 | 0.230 | 0.259 | 0.287 | 0.315 | 0.352 |
| 0.2 | 0.229 | 0.262 | 0.296 | 0.334 | 0.380 |
| 0.3 | 0.237 | 0.268 | 0.303 | 0.341 | 0.388 |
| 0.6 | 0.227 | 0.261 | 0.297 | 0.341 | 0.397 |
| 1.1 | 0.248 | 0.281 | 0.316 | 0.359 | 0.409 |
| 2.0 | 0.269 | 0.307 | 0.344 | 0.399 | 0.451 |
| 3.6 | 0.292 | 0.331 | 0.361 | 0.415 | 0.478 |
| 6.6 | 0.321 | 0.360 | 0.378 | 0.451 | 0.506 |
| 12.0 | 0.336 | 0.372 | 0.402 | 0.493 | 0.529 |
| 18.0 | 0.340 | 0.384 | 0.408 | 0.523 | 0.544 |
| 24.0 | 0.330 | 0.398 | 0.425 | 0.548 | 0.593 |
| 30.0 | 0.329 | 0.383 | 0.429 | 0.568 | 0.588 |
| 36.0 | 0.320 | 0.392 | 0.428 | 0.623 | 0.614 |
| 42.0 | 0.339 | 0.414 | 0.423 | 0.634 | 0.631 |
| 48.0 | 0.348 | 0.402 | 0.397 | 0.630 | 0.688 |

| T (K) | Hops | Ions beyond 2 Å | Beyond 6 Å | Other atoms moved (%) | D (cm²/s) |
| --- | --- | --- | --- | --- | --- |
| 770 | 86 | 6 | 0 | 0 | not resolved |
| 850 | 108 | 4 | 0 | 0 | not resolved |
| 920 | 107 | 7 | 0 | 0 | not resolved |
| 1000 | 148 | 13 | 0 | 0 | not resolved |
| 1080 | 125 | 15 | 0 | 0 | not resolved |

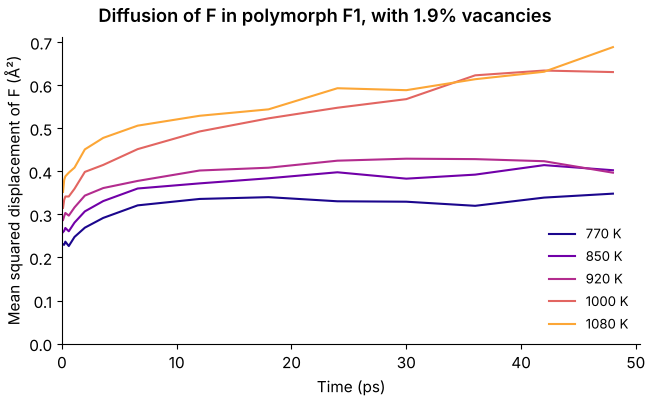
The mean squared displacement of F in polymorph F1 with 1.9% of its sites empty.

With 4 vacancies on 216 F sites (1.9%), no run gave a diffusion coefficient. At 770, 850, 920, 1000 and 1080 K too little motion was seen in 120 ps. The number of vacancies was chosen and not calculated, and an undoped crystal would usually have far fewer and conduct less.

## Warnings and later runs


